# The vibrations of In3Ag3N4O16

The nominal charges in In3Ag3N4O16 are In +3, Ag +1, N +5 and O -2. These are the harmonic vibrations of its low states, in a learned interatomic potential.

## S1, at 0.0 meV/atom

Harmonic phonons, in a supercell of 104 atoms: the mean frequency is 13.76 THz and the highest 45.81 THz.
This small supercell only interpolates most wave vectors, so imaginary modes in it are weak evidence of instability. They came out at q = (0, 0.5, 0), 1.00i THz (its cell is too large to follow); q = (0, 0, 0.5), 0.94i THz (its cell is too large to follow); q = (0.5, 0.5, 0), 0.55i THz (its cell is too large to follow); q = (0, 0.5, 0.5), 0.46i THz (its cell is too large to follow).
On the mesh, 0.4% of the modes came out below 0.3i THz. Imaginary modes count as real in what follows.
The zero-point energy is 85.4 meV/atom. The vibrational free energy is 43.2 meV/atom at 300 K and -191.1 at 900 K, with entropies of 3.00 and 5.71 k per atom.

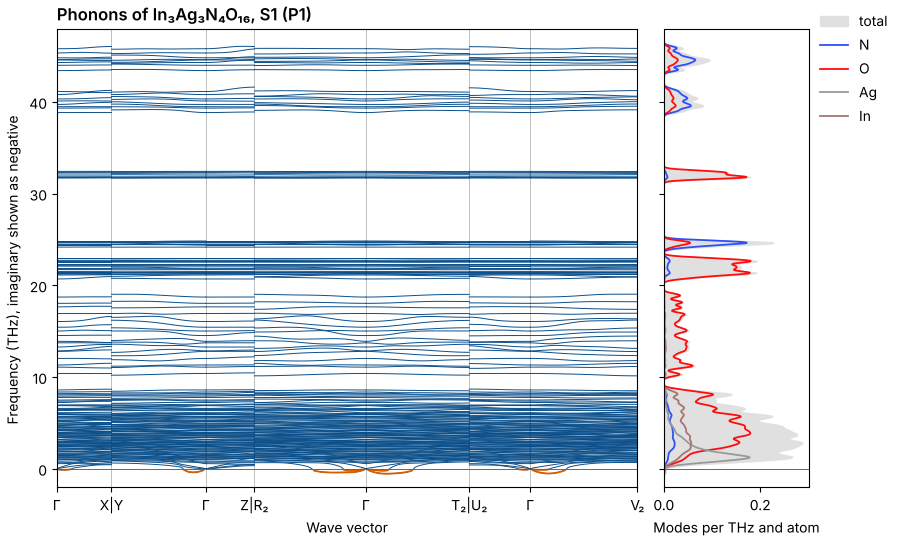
The phonon dispersion of S1, the lowest state, and its density of states by element, from finite displacements in a supercell of 832 atoms in the learned potential, with no splitting of longitudinal and transverse optical modes at Γ. A branch dips to 0.53i THz, but only where it is interpolated: at the wave vectors that the supercell holds, none is imaginary. The search's smaller supercell had given 1.00i THz at q = (0, 0.5, 0), which this one doesn't bear out. The top tenth of the frequency range, which ends near 46.1 THz, is 69% N and 31% O by kinetic energy, and the lowest 15% of the modes are 53% Ag, 26% O and 16% In.

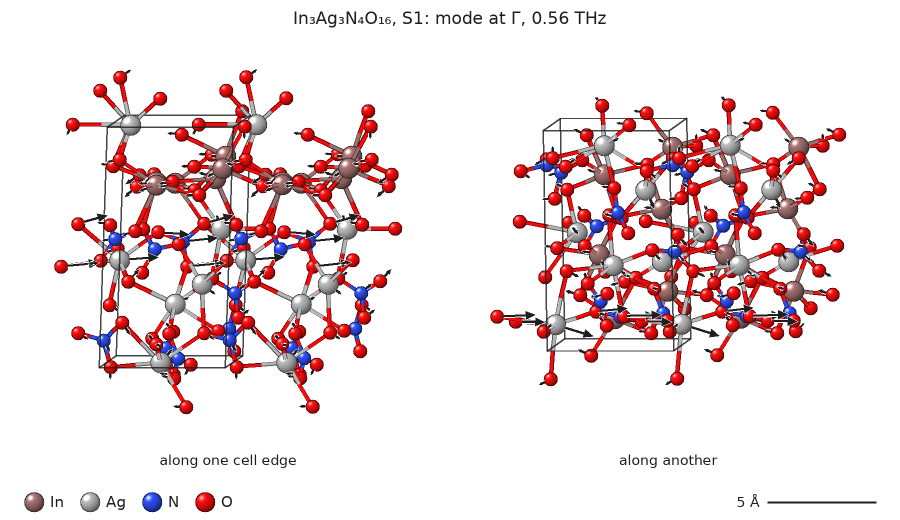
The lowest optical mode at Γ, in S1: 0.56 THz (19 cm⁻¹). By kinetic energy it is 54% Ag, 25% O and 15% In. The arrows give the atoms' displacements, much enlarged and seen along two edges of the cell. Those under 15% of the largest are left out.

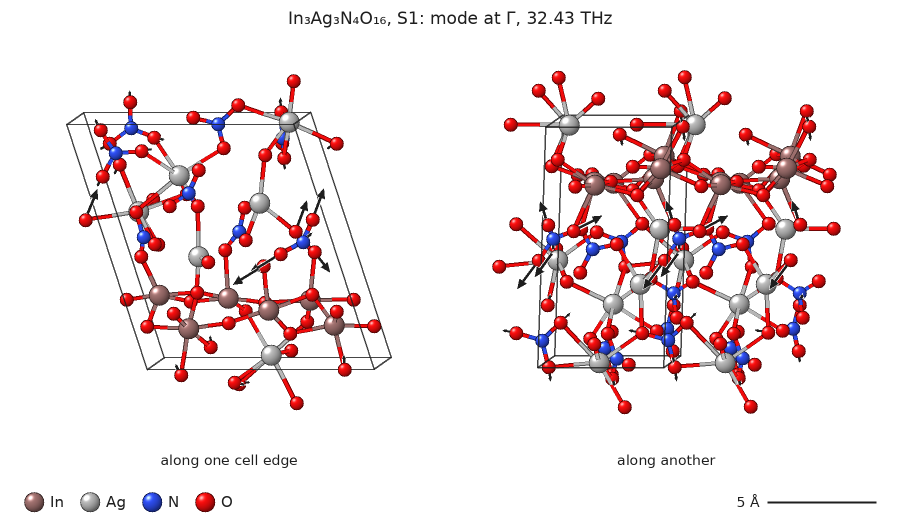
The mode at Γ in which O carries most of the motion, in S1: 32.43 THz (1082 cm⁻¹). By kinetic energy it is 98% O. The arrows give the atoms' displacements, much enlarged and seen along two edges of the cell. Those under 15% of the largest are left out.

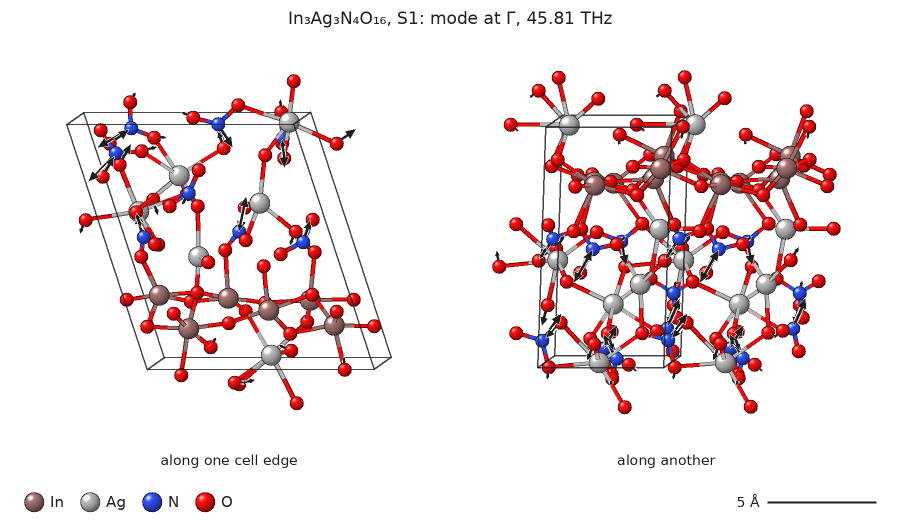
The highest mode at Γ, in S1: 45.81 THz (1528 cm⁻¹). By kinetic energy it is 69% N and 31% O. The arrows give the atoms' displacements, much enlarged and seen along two edges of the cell. Those under 15% of the largest are left out.

## S2, at +0.1 meV/atom

Harmonic phonons, in a supercell of 104 atoms: the mean frequency is 13.76 THz and the highest 46.12 THz.
This small supercell only interpolates most wave vectors, so imaginary modes in it are weak evidence of instability. They came out at q = (0, 0.5, 0), 0.94i THz (its cell is too large to follow); q = (0.5, 0.5, 0), 0.82i THz (its cell is too large to follow); q = (0, 0, 0.5), 0.82i THz (its cell is too large to follow); q = (0.5, 0, 0.5), 0.81i THz (its cell is too large to follow).
On the mesh, 0.6% of the modes came out below 0.3i THz. Imaginary modes count as real in what follows.
The zero-point energy is 85.4 meV/atom. The vibrational free energy is 43.5 meV/atom at 300 K and -190.3 at 900 K, with entropies of 2.99 and 5.70 k per atom.

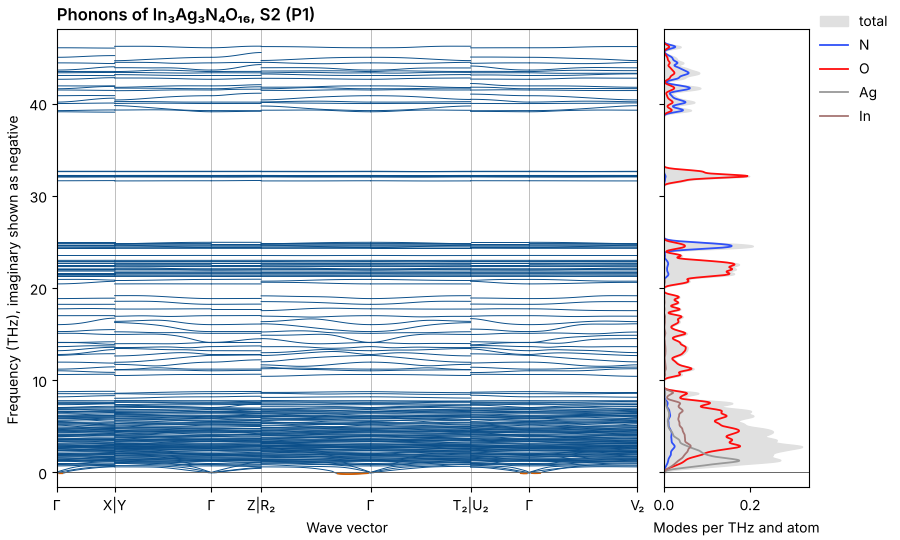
The phonon dispersion of S2, at +0.1 meV/atom, and its density of states by element, from finite displacements in a supercell of 832 atoms in the learned potential, with no splitting of longitudinal and transverse optical modes at Γ. A branch dips to 0.18i THz, but only where it is interpolated: at the wave vectors that the supercell holds, none is imaginary. The search's smaller supercell had given 0.94i THz at q = (0, 0.5, 0), which this one doesn't bear out. The top tenth of the frequency range, which ends near 46.3 THz, is 70% N and 30% O by kinetic energy, and the lowest 15% of the modes are 51% Ag, 27% O and 16% In.

## S3, at +1.5 meV/atom

Harmonic phonons, in a supercell of 104 atoms: the mean frequency is 13.81 THz and the highest 46.62 THz.
This small supercell only interpolates most wave vectors, so imaginary modes in it are weak evidence of instability. They came out at q = (0, 0.5, 0.5), 0.90i THz (its cell is too large to follow); q = (0, 0.5, 0), 0.87i THz (its cell is too large to follow); q = (0, 0, 0.5), 0.72i THz (its cell is too large to follow); q = (0.5, 0, 0.5), 0.66i THz (its cell is too large to follow).
On the mesh, 0.6% of the modes came out below 0.3i THz. Imaginary modes count as real in what follows.
The zero-point energy is 85.7 meV/atom. The vibrational free energy is 44.5 meV/atom at 300 K and -187.4 at 900 K, with entropies of 2.95 and 5.66 k per atom.

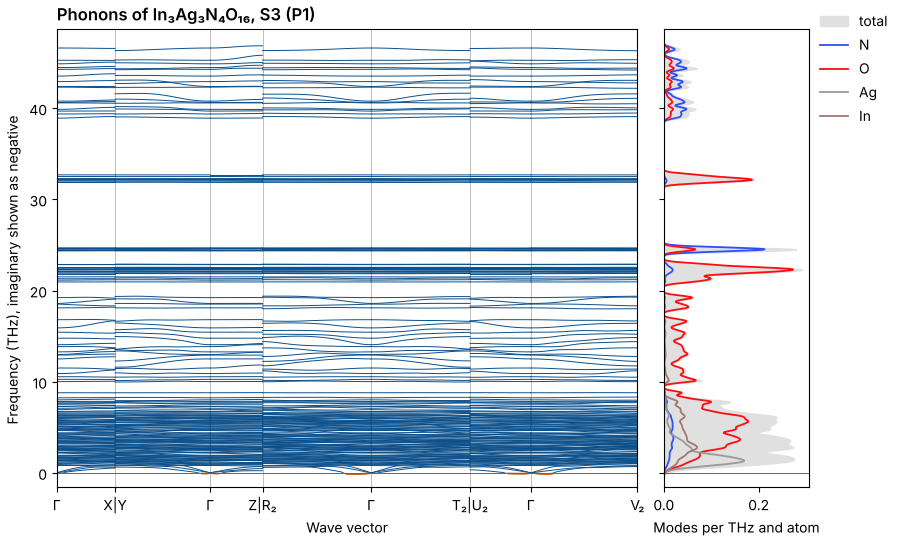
The phonon dispersion of S3, at +1.5 meV/atom, and its density of states by element, from finite displacements in a supercell of 832 atoms in the learned potential, with no splitting of longitudinal and transverse optical modes at Γ. A branch dips to 0.13i THz, but only where it is interpolated: at the wave vectors that the supercell holds, none is imaginary. The search's smaller supercell had given 0.90i THz at q = (0, 0.5, 0.5), which this one doesn't bear out. The top tenth of the frequency range, which ends near 46.8 THz, is 69% N and 31% O by kinetic energy, and the lowest 15% of the modes are 53% Ag, 27% O and 16% In.
